# Growing a film: the amorphous limit and substrates: Lu2Cr3I12F3, polymorph S1

The nominal charges in Lu2Cr3I12F3 are Lu +3, Cr +3, I -1 and F -1.

Five copies of S1, of 120 atoms each, were melted in the learned potential at 2000 K, which is superheated and no melting point, and held there for 8 ps. Each liquid was relaxed as it stood, and also cooled from 1500 to 400 K at 34.4 K/ps and then relaxed.

To melt it, the crystal was expanded and heated in steps. The slowest element's mean square displacement in each step, as the median of the five, and then in each held liquid over its second half:
```
1200 K  0.50 Å²
1600 K  1.91 Å²
2000 K  4.89 Å²
in the liquids: 11.4 7.6 10.1 7.4 11.9 Å²
```

Energies in meV/atom at 0 K. Strongest Bragg peak (S1 has 0.94; above 0.5 not counted as a glass). Share of the nominal anions bonded to another one.
```
melt  quench   E - E(S1)  V/V(S1)  Bragg peak  paired anions
   1  at once     +171.3     1.07        0.15           0.24
   2  at once     +166.0     1.07        0.14           0.28
   3  at once     +179.1     1.12        0.11           0.24
   4  at once     +158.3     1.09        0.15           0.24
   5  at once     +141.9     1.07        0.16           0.24
   1  cooled      +160.1     1.12        0.16           0.26
   2  cooled      +145.7     1.18        0.16           0.17
   3  cooled      +148.5     1.15        0.13           0.19
   4  cooled      +132.9     1.14        0.14           0.22
   5  cooled      +140.4     1.16        0.13           0.22
at once: 5 glasses, lowest +141.9, mean +163.3, standard deviation 14.2
cooled: 5 glasses, lowest +132.9, mean +145.5, standard deviation 10.1
```

The samples are small and were cooled in picoseconds, so a real amorphous film would lie lower, and the limit is an upper bound. The standard deviation is between melts, and leaves out the error of the potential. Only lattices were compared, with nothing calculated of the interface or of reactions at it. Matches in large cells often arise by chance. The glasses have more bonds between anions than the crystal, so they aren't quite the same compound in another arrangement.

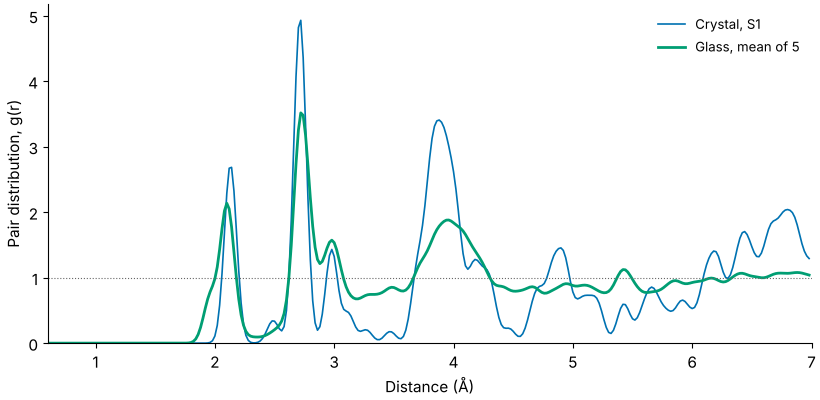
The pair distribution of all atoms in S1 and in the cooled glasses, broadened by 0.05 Å.

Each close polymorph's matches follow. Planes are indexed in the conventional cell on the first line, and a positive strain stretches the film.

```
S1: C2/m, a b c 29.090 11.757 8.087, angles 90.0 95.0 90.0, from DFT
substrate  face        film plane  cells, film:substrate  area (Å²)  film's strains (%)
KTaO3      (0 0 1)     (1 0 0)                       1:6       95.1  +1.60 -1.53
LiF        (0 0 1)     (1 0 0)                      1:12       94.9  +1.48 -1.65
GaAs       (0 0 1)     (1 0 0)                       1:6       95.7  +1.93 -1.21
Ge         (0 0 1)     (1 0 0)                       1:6       95.9  +2.02 -1.13
NaCl       (0 0 1)     (1 0 0)                       1:6       92.4  +0.16 -2.93
InP        (1 1 0)     (1 0 0)                       1:4       98.0  +2.94 +0.14
substrates that match: 7 of 29, the first 6 shown
```

```
S2: P-1, a b c 10.593 11.777 12.331, angles 80.2 75.4 68.8, from DFT
substrates that match: 0 of 29
```

```
S3: P-1, a b c 10.780 11.867 12.102, angles 70.9 75.1 79.4, from DFT
substrates that match: 0 of 29
```

```
S8: Cm, a b c 28.736 11.884 8.148, angles 90.0 94.0 90.0, from DFT
substrate  face        film plane  cells, film:substrate  area (Å²)  film's strains (%)
Ge         (0 0 1)     (1 0 0)                       1:6       95.9  +0.93 -1.87
GaAs       (0 0 1)     (1 0 0)                       1:6       95.7  +0.85 -1.95
InP        (1 1 0)     (1 0 0)                       1:4       98.0  +2.17 -0.93
KTaO3      (0 0 1)     (1 0 0)                       1:6       95.1  +0.52 -2.27
LiF        (0 0 1)     (1 0 0)                      1:12       94.9  +0.40 -2.38
MgO        (1 1 0)     (1 0 0)                       1:8       99.2  +2.76 -0.36
substrates that match: 6 of 29
```

```
S13: P1, a b c 10.739 11.865 12.011, angles 70.2 79.3 74.5, from DFT
substrates that match: 0 of 29
```

```
S15: Cm, a b c 21.071 11.918 11.164, angles 90.0 103.2 90.0, from DFT
substrates that match: 0 of 29
```

```
S4: P1, a b c 9.171 11.812 13.930, angles 72.8 77.5 77.9, from DFT
substrates that match: 0 of 29
```

```
S6: P1, a b c 8.274 11.750 15.518, angles 68.4 85.1 89.8, from DFT
substrate  face        film plane  cells, film:substrate  area (Å²)  film's strains (%)
InP        (1 1 0)     (0 0 1)                       1:4       98.0  +0.68 +0.14
MgO        (1 1 0)     (0 0 1)                       1:8       99.2  +1.26 +0.72
MgAl2O4    (1 1 0)     (0 0 1)                       1:2       92.0  -2.48 -2.99
substrates that match: 3 of 29
```

```
S7: P1, a b c 10.700 11.815 12.066, angles 71.0 74.5 79.7, from DFT
substrates that match: 0 of 29
```

```
S5: P1, a b c 10.571 11.805 12.378, angles 80.8 75.7 68.6, from DFT
substrates that match: 0 of 29
```

Those substrates' conventional cells, in Å, as relaxed in r²SCAN+rVV10:
```
KTaO3    Pm-3m     3.982 3.982 3.982
LiF      Fm-3m     3.977 3.977 3.977
GaAs     F-43m     5.649 5.649 5.649
Ge       Fd-3m     5.654 5.654 5.654
NaCl     Fm-3m     5.551 5.551 5.551
InP      F-43m     5.887 5.887 5.887
MgO      Fm-3m     4.187 4.187 4.187
MgAl2O4  Fd-3m     8.064 8.064 8.064
```
